# Raman spectra of a single crystal: CsZnCuF4, polymorph S1

The nominal charges in CsZnCuF4 are Cs +1, Zn +2, Cu +1 and F -1.

The modes are from r²SCAN+rVV10, and the response to a field from r²SCAN, in our DFT code.

A single crystal shows a mode's Raman tensor entry by entry. With the laser polarised along i and the analyser along j, a line's area goes as the square of the entry ij, summed over a degenerate mode's partners, times (ν₀ − ν)⁴ (n + 1)/ν, as in a powder. So turning the crystal sorts the lines by symmetry. The tensors are those calculated for the Raman spectrum, in the Cartesian axes of the relaxed cell, and are printed in its log.

The largest area is that of the mode at 100 cm⁻¹ (Ag) in the geometry zz, where the squared entry is 0.1203 Å⁴/amu. With that as 100, at 532 nm and 300 K, the areas are:

| cm⁻¹ | Symmetry | xx | yy | zz | yz | xz | xy |
| --- | --- | --- | --- | --- | --- | --- | --- |
| 44.1 | Ag | 0.9 | 0.4 | 7.9 | 11.7 | 0.0 | 0.0 |
| 46.7 | Bg | 0.0 | 0.0 | 0.0 | 0.0 | 19.4 | 2.9 |
| 53.6 | Ag | 3.7 | 2.9 | 0.4 | 0.0 | 0.0 | 0.0 |
| 73.6 | Bg | 0.0 | 0.0 | 0.0 | 0.0 | 0.5 | 10.1 |
| 74.9 | Ag | 33.8 | 4.8 | 80.9 | 1.1 | 0.0 | 0.0 |
| 79.2 | Ag | 6.2 | 3.5 | 2.9 | 5.0 | 0.0 | 0.0 |
| 86.4 | Bg | 0.0 | 0.0 | 0.0 | 0.0 | 0.7 | 1.7 |
| 88.5 | Ag | 44.3 | 8.0 | 43.1 | 1.8 | 0.0 | 0.0 |
| 95.9 | Bg | 0.0 | 0.0 | 0.0 | 0.0 | 8.1 | 1.4 |
| 99.7 | Ag | 12.8 | 3.8 | 100.0 | 2.3 | 0.0 | 0.0 |
| 116.6 | Bg | 0.0 | 0.0 | 0.0 | 0.0 | 11.1 | 18.2 |
| 124.8 | Ag | 73.9 | 14.5 | 17.6 | 13.5 | 0.0 | 0.0 |
| 152.5 | Ag | 0.1 | 0.4 | 20.9 | 10.6 | 0.0 | 0.0 |
| 156.0 | Bg | 0.0 | 0.0 | 0.0 | 0.0 | 0.8 | 0.3 |
| 167.0 | Ag | 0.1 | 0.0 | 10.6 | 6.9 | 0.0 | 0.0 |
| 170.9 | Ag | 3.5 | 0.7 | 0.6 | 1.1 | 0.0 | 0.0 |
| 175.2 | Bg | 0.0 | 0.0 | 0.0 | 0.0 | 36.3 | 13.9 |
| 191.5 | Ag | 9.4 | 0.1 | 35.0 | 24.7 | 0.0 | 0.0 |
| 196.3 | Bg | 0.0 | 0.0 | 0.0 | 0.0 | 2.2 | 3.3 |
| 203.9 | Bg | 0.0 | 0.0 | 0.0 | 0.0 | 15.3 | 0.9 |
| 214.6 | Ag | 16.3 | 25.5 | 0.1 | 7.1 | 0.0 | 0.0 |
| 225.4 | Bg | 0.0 | 0.0 | 0.0 | 0.0 | 0.0 | 11.9 |
| 246.9 | Ag | 0.5 | 2.0 | 42.4 | 0.2 | 0.0 | 0.0 |
| 252.7 | Bg | 0.0 | 0.0 | 0.0 | 0.0 | 0.1 | 5.1 |
| 261.1 | Ag | 6.6 | 0.3 | 42.2 | 8.8 | 0.0 | 0.0 |
| 283.3 | Ag | 11.3 | 4.6 | 0.3 | 0.7 | 0.0 | 0.0 |
| 291.7 | Ag | 8.5 | 4.0 | 2.2 | 2.9 | 0.0 | 0.0 |
| 305.1 | Ag | 35.2 | 37.6 | 63.0 | 1.6 | 0.0 | 0.0 |
| 330.8 | Bg | 0.0 | 0.0 | 0.0 | 0.0 | 0.0 | 1.2 |
| 369.2 | Ag | 8.6 | 55.9 | 60.1 | 5.0 | 0.0 | 0.0 |
| 424.0 | Ag | 3.5 | 4.2 | 16.9 | 0.1 | 0.0 | 0.0 |
| 437.1 | Bg | 0.0 | 0.0 | 0.0 | 0.0 | 0.2 | 0.1 |
| 474.6 | Bg | 0.0 | 0.0 | 0.0 | 0.0 | 0.1 | 0.2 |
| 484.6 | Ag | 2.1 | 19.3 | 0.4 | 16.0 | 0.0 | 0.0 |
| 521.4 | Ag | 20.7 | 40.2 | 11.8 | 2.9 | 0.0 | 0.0 |
| 535.0 | Ag | 5.2 | 33.0 | 0.4 | 0.8 | 0.0 | 0.0 |

The Raman tensors are static ones, which hold for a laser well below the crystal's electronic transitions. On its k-mesh, r²SCAN+rVV10 gives 1.79 eV for both the gap and the smallest direct gap. The r²SCAN run for the field gives a gap of 1.82 eV on its own mesh. HSE06 gives 3.19 eV, on the mesh of its run in a field. The laser's 2.33 eV lies within the range of these gaps, so the light may be absorbed, and the scattering may be resonant or nearly so.

These gaps are only a guide to where absorption starts, since semilocal functionals tend to make gaps too small, a k-mesh can miss the band edges, and excitons are left out. The modes' frequencies and symmetries don't depend on the laser, but the strengths are those of scattering far from resonance, and a spectrum measured with this laser may have different ones.

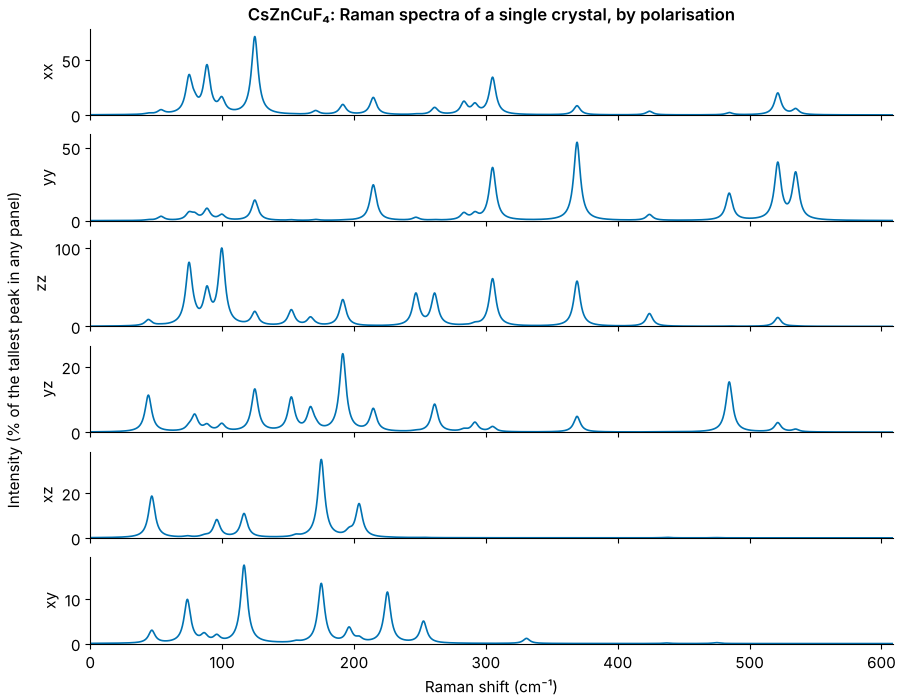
The Raman spectra of a single crystal of polymorph S1 of CsZnCuF4 at 532 nm and 300 K, with resonance left out. Each panel's two letters are the Cartesian axes along which the incoming and the scattered light are polarised, and each has its own scale. Lines are drawn 6 cm⁻¹ wide.
